# Molecular dynamics: survival, melting and thermal motion: Ba4Ti3Si3, polymorph S13 (part 1 of 2)

Ba4Ti3Si3 is treated as an alloy, with no charges.

Classical molecular dynamics in a learned interatomic potential, by velocity Verlet with stochastic rescaling of the velocities and of the cell, which sample the constant-temperature, constant-pressure ensemble. It asks whether the structure survives heat, where it melts, and how its atoms move. The nuclei are classical, which overstates the heat capacity and the expansion of light or stiffly bound atoms near room temperature, and understates their motion. The potential has no explicit electrons. The runs last tens of picoseconds in small boxes, so surviving them shows that nothing happens quickly, and says nothing of slow decomposition.

## The box

Relaxed again in the learned potential, the cell has 60 atoms, with a = 7.543, b = 12.760 and c = 19.948 Å, α = 76.1°, β = 84.5° and γ = 89.6°. Its volume is 30.914 Å³ per atom, 0.2% less than in r²SCAN+rVV10. This is the smallest cell with its shortest edges, and all directions below refer to it.

| Atom | Element | x | y | z |
| --- | --- | --- | --- | --- |
| 1 | Si | 0.5490 | 0.0259 | 0.9891 |
| 2 | Si | 0.2834 | 0.6665 | 0.5472 |
| 3 | Si | 0.9087 | 0.7264 | 0.4128 |
| 4 | Si | 0.0940 | 0.8230 | 0.2112 |
| 5 | Si | 0.7835 | 0.7748 | 0.5393 |
| 6 | Si | 0.4157 | 0.8335 | 0.3971 |
| 7 | Si | 0.0535 | 0.6736 | 0.3135 |
| 8 | Si | 0.1997 | 0.9777 | 0.5377 |
| 9 | Si | 0.5186 | 0.5262 | 0.3956 |
| 10 | Si | 0.9689 | 0.6464 | 0.0067 |
| 11 | Si | 0.7893 | 0.1697 | 0.5417 |
| 12 | Si | 0.4165 | 0.2305 | 0.4056 |
| 13 | Si | 0.6414 | 0.3338 | 0.2050 |
| 14 | Si | 0.2877 | 0.2734 | 0.5361 |
| 15 | Si | 0.9229 | 0.3332 | 0.3962 |
| 16 | Si | 0.5654 | 0.1801 | 0.3046 |
| 17 | Si | 0.6980 | 0.4750 | 0.5401 |
| 18 | Si | 0.0203 | 0.0264 | 0.3933 |
| 19 | Ti | 0.5935 | 0.6672 | 0.4707 |
| 20 | Ti | 0.9722 | 0.5958 | 0.5295 |
| 21 | Ti | 0.2407 | 0.6480 | 0.4187 |
| 22 | Ti | 0.1249 | 0.8662 | 0.3338 |
| 23 | Ti | 0.1060 | 0.8312 | 0.4768 |
| 24 | Ti | 0.2388 | 0.4060 | 0.4122 |
| 25 | Ti | 0.4689 | 0.8571 | 0.5235 |
| 26 | Ti | 0.3475 | 0.4762 | 0.5272 |
| 27 | Ti | 0.3650 | 0.0292 | 0.4016 |
| 28 | Ti | 0.1015 | 0.1682 | 0.4659 |
| 29 | Ti | 0.4791 | 0.0962 | 0.5231 |
| 30 | Ti | 0.7463 | 0.1505 | 0.4135 |
| 31 | Ti | 0.6412 | 0.3714 | 0.3303 |
| 32 | Ti | 0.6084 | 0.3322 | 0.4743 |
| 33 | Ti | 0.7361 | 0.9059 | 0.4133 |
| 34 | Ti | 0.9748 | 0.3589 | 0.5226 |
| 35 | Ti | 0.8493 | 0.9789 | 0.5253 |
| 36 | Ti | 0.8608 | 0.5260 | 0.4060 |
| 37 | Ba | 0.1349 | 0.0929 | 0.0292 |
| 38 | Ba | 0.2943 | 0.6836 | 0.8748 |
| 39 | Ba | 0.6594 | 0.7527 | 0.2859 |
| 40 | Ba | 0.5621 | 0.5942 | 0.6663 |
| 41 | Ba | 0.7857 | 0.8451 | 0.0835 |
| 42 | Ba | 0.8117 | 0.8564 | 0.8898 |
| 43 | Ba | 0.3659 | 0.5671 | 0.2394 |
| 44 | Ba | 0.0568 | 0.7652 | 0.6653 |
| 45 | Ba | 0.8318 | 0.5282 | 0.8774 |
| 46 | Ba | 0.2815 | 0.7977 | 0.0548 |
| 47 | Ba | 0.4109 | 0.0105 | 0.2095 |
| 48 | Ba | 0.0568 | 0.4241 | 0.6821 |
| 49 | Ba | 0.5641 | 0.5305 | 0.0582 |
| 50 | Ba | 0.8194 | 0.1849 | 0.8671 |
| 51 | Ba | 0.1712 | 0.2625 | 0.2750 |
| 52 | Ba | 0.0600 | 0.0962 | 0.6625 |
| 53 | Ba | 0.0666 | 0.3939 | 0.0664 |
| 54 | Ba | 0.3394 | 0.3541 | 0.8688 |
| 55 | Ba | 0.8805 | 0.0646 | 0.2330 |
| 56 | Ba | 0.5573 | 0.2623 | 0.6622 |
| 57 | Ba | 0.3400 | 0.0270 | 0.8540 |
| 58 | Ba | 0.6063 | 0.2316 | 0.0568 |
| 59 | Ba | 0.9092 | 0.5545 | 0.1978 |
| 60 | Ba | 0.5635 | 0.9206 | 0.6794 |

It was repeated 2×2×1 times, which gives 240 atoms and a box 15.0 Å wide at its narrowest. The time step was 3 fs, set by the lightest atom.

## Heating until it flows

Three independent runs began at 100 K and were heated at 20 K/ps at zero pressure, with the cell free to change size and shape. The first run's table has every element. Each row is a mean over 2 ps. An element's order is the projection of its 20 strongest Bragg amplitudes on those of the crystal at rest, Re Σ F(hkl) F₀(hkl)* / Σ |F₀(hkl)|². Vibration lowers it gently, and melting takes it to 0. Its move is the mean squared shift, in Å², of its atoms' mean positions since two rows before. The order counts as lost from where its mean over the atoms stays under 0.25, which sliding layers or turning groups can bring about too. The box flows from where every element's move stays over 1.5 Å².

| T (K) | Enthalpy (meV/atom) | V (Å³/atom) | Si order | Ti order | Ba order | Mean order | Si move | Ti move | Ba move |
| --- | --- | --- | --- | --- | --- | --- | --- | --- | --- |
| 120 | 0.0 | 31.068 | 0.99 | 0.99 | 0.97 | 0.98 | 0.00 | 0.00 | 0.00 |
| 160 | 11.3 | 31.046 | 0.98 | 0.99 | 0.97 | 0.98 | 0.00 | 0.00 | 0.01 |
| 199 | 19.7 | 31.085 | 0.98 | 0.98 | 0.95 | 0.97 | 0.00 | 0.00 | 0.00 |
| 239 | 31.2 | 30.943 | 0.98 | 0.98 | 0.95 | 0.97 | 0.00 | 0.00 | 0.00 |
| 279 | 42.7 | 31.089 | 0.98 | 0.98 | 0.93 | 0.96 | 0.00 | 0.00 | 0.01 |
| 319 | 53.1 | 31.248 | 0.98 | 0.98 | 0.93 | 0.96 | 0.00 | 0.00 | 0.01 |
| 358 | 66.8 | 31.387 | 0.97 | 0.98 | 0.91 | 0.95 | 0.00 | 0.00 | 0.01 |
| 398 | 73.3 | 31.257 | 0.97 | 0.97 | 0.88 | 0.94 | 0.01 | 0.00 | 0.02 |
| 438 | 81.5 | 31.282 | 0.97 | 0.98 | 0.90 | 0.94 | 0.01 | 0.00 | 0.01 |
| 478 | 97.2 | 31.522 | 0.97 | 0.97 | 0.88 | 0.93 | 0.01 | 0.00 | 0.03 |
| 518 | 106.4 | 31.324 | 0.97 | 0.97 | 0.88 | 0.93 | 0.01 | 0.00 | 0.02 |
| 557 | 113.2 | 31.501 | 0.96 | 0.97 | 0.85 | 0.92 | 0.03 | 0.00 | 0.06 |
| 597 | 129.6 | 31.516 | 0.95 | 0.96 | 0.85 | 0.91 | 0.01 | 0.00 | 0.02 |
| 637 | 135.5 | 31.842 | 0.95 | 0.95 | 0.86 | 0.91 | 0.05 | 0.01 | 0.09 |
| 677 | 142.9 | 31.798 | 0.95 | 0.97 | 0.84 | 0.91 | 0.01 | 0.00 | 0.02 |
| 716 | 157.1 | 31.611 | 0.95 | 0.96 | 0.83 | 0.90 | 0.01 | 0.00 | 0.04 |
| 756 | 170.1 | 31.928 | 0.93 | 0.94 | 0.82 | 0.89 | 0.02 | 0.00 | 0.03 |
| 796 | 186.8 | 31.468 | 0.94 | 0.94 | 0.82 | 0.89 | 0.01 | 0.00 | 0.03 |
| 836 | 188.8 | 31.584 | 0.92 | 0.94 | 0.82 | 0.88 | 0.02 | 0.00 | 0.03 |
| 876 | 200.2 | 32.004 | 0.93 | 0.94 | 0.77 | 0.87 | 0.03 | 0.00 | 0.04 |
| 915 | 213.4 | 31.724 | 0.92 | 0.94 | 0.77 | 0.86 | 0.06 | 0.01 | 0.06 |
| 955 | 230.0 | 32.023 | 0.89 | 0.92 | 0.73 | 0.84 | 0.10 | 0.01 | 0.10 |
| 995 | 245.0 | 32.492 | 0.87 | 0.92 | 0.68 | 0.81 | 0.35 | 0.01 | 0.51 |
| 1035 | 248.0 | 32.365 | 0.87 | 0.91 | 0.61 | 0.78 | 0.27 | 0.02 | 0.69 |
| 1074 | 267.0 | 32.902 | 0.84 | 0.90 | 0.57 | 0.75 | 0.21 | 0.02 | 0.52 |
| 1114 | 288.1 | 33.154 | 0.80 | 0.88 | 0.52 | 0.71 | 0.45 | 0.01 | 0.62 |
| 1154 | 288.8 | 32.597 | 0.83 | 0.89 | 0.55 | 0.74 | 0.51 | 0.02 | 0.84 |
| 1194 | 278.5 | 32.772 | 0.84 | 0.90 | 0.57 | 0.75 | 0.57 | 0.02 | 1.03 |
| 1234 | 308.2 | 33.138 | 0.80 | 0.88 | 0.51 | 0.71 | 0.57 | 0.03 | 1.07 |
| 1273 | 332.7 | 32.803 | 0.80 | 0.86 | 0.47 | 0.69 | 0.80 | 0.02 | 1.46 |
| 1313 | 329.4 | 32.888 | 0.78 | 0.86 | 0.41 | 0.66 | 0.60 | 0.03 | 2.08 |
| 1353 | 351.3 | 33.114 | 0.76 | 0.85 | 0.31 | 0.60 | 0.64 | 0.03 | 2.26 |
| 1393 | 370.9 | 33.770 | 0.75 | 0.85 | 0.21 | 0.56 | 1.05 | 0.03 | 4.83 |
| 1433 | 388.1 | 33.684 | 0.72 | 0.84 | 0.27 | 0.58 | 1.23 | 0.06 | 4.98 |
| 1472 | 402.8 | 34.155 | 0.73 | 0.85 | 0.25 | 0.57 | 1.05 | 0.02 | 3.30 |
| 1512 | 425.9 | 33.900 | 0.74 | 0.84 | 0.23 | 0.57 | 1.57 | 0.05 | 5.22 |
| 1552 | 418.1 | 33.690 | 0.73 | 0.83 | 0.25 | 0.57 | 2.37 | 0.04 | 7.31 |
| 1592 | 424.4 | 33.596 | 0.72 | 0.81 | 0.23 | 0.55 | 2.15 | 0.03 | 4.77 |
| 1631 | 431.7 | 34.455 | 0.71 | 0.83 | 0.27 | 0.57 | 1.92 | 0.02 | 3.85 |
| 1671 | 446.3 | 34.905 | 0.73 | 0.83 | 0.22 | 0.56 | 1.86 | 0.03 | 6.50 |
| 1711 | 466.0 | 35.416 | 0.71 | 0.82 | 0.21 | 0.54 | 2.40 | 0.07 | 7.57 |
| 1751 | 471.3 | 35.383 | 0.68 | 0.80 | 0.19 | 0.52 | 3.26 | 0.04 | 8.78 |
| 1791 | 484.0 | 34.994 | 0.69 | 0.83 | 0.21 | 0.54 | 2.42 | 0.06 | 9.23 |
| 1830 | 499.8 | 35.188 | 0.67 | 0.81 | 0.20 | 0.52 | 1.78 | 0.06 | 7.73 |
| 1870 | 534.3 | 35.838 | 0.67 | 0.80 | 0.15 | 0.50 | 3.07 | 0.06 | 6.53 |
| 1910 | 550.4 | 36.044 | 0.66 | 0.76 | 0.13 | 0.48 | 3.91 | 0.09 | 12.51 |
| 1950 | 563.4 | 35.640 | 0.65 | 0.75 | 0.16 | 0.49 | 4.42 | 0.09 | 11.50 |
| 1989 | 545.0 | 35.448 | 0.65 | 0.79 | 0.16 | 0.50 | 4.79 | 0.06 | 9.68 |
| 2029 | 552.4 | 36.113 | 0.66 | 0.77 | 0.16 | 0.49 | 4.86 | 0.06 | 12.00 |
| 2069 | 576.8 | 36.952 | 0.62 | 0.76 | 0.17 | 0.48 | 4.18 | 0.10 | 12.23 |
| 2109 | 581.6 | 37.004 | 0.65 | 0.80 | 0.14 | 0.49 | 2.92 | 0.05 | 12.10 |
| 2149 | 600.4 | 37.251 | 0.63 | 0.78 | 0.15 | 0.48 | 5.08 | 0.04 | 17.15 |
| 2188 | 630.3 | 37.160 | 0.62 | 0.74 | 0.14 | 0.46 | 6.59 | 0.10 | 19.45 |
| 2228 | 618.4 | 36.299 | 0.66 | 0.80 | 0.14 | 0.49 | 6.86 | 0.07 | 18.71 |
| 2268 | 639.2 | 36.164 | 0.61 | 0.71 | 0.14 | 0.45 | 6.94 | 0.32 | 15.24 |
| 2308 | 675.8 | 36.279 | 0.61 | 0.74 | 0.16 | 0.47 | 7.33 | 0.07 | 12.94 |
| 2347 | 659.5 | 36.039 | 0.61 | 0.73 | 0.17 | 0.47 | 7.99 | 0.10 | 24.38 |
| 2387 | 687.8 | 36.604 | 0.62 | 0.74 | 0.14 | 0.47 | 6.85 | 0.09 | 21.89 |
| 2427 | 712.0 | 37.101 | 0.62 | 0.74 | 0.15 | 0.47 | 6.45 | 0.06 | 16.61 |
| 2467 | 796.8 | 37.727 | 0.38 | 0.44 | 0.11 | 0.29 | 8.15 | 0.84 | 15.65 |
| 2507 | 887.2 | 36.855 | 0.16 | 0.17 | 0.06 | 0.12 | 11.59 | 5.06 | 17.59 |
| 2546 | 904.0 | 36.470 | 0.05 | 0.17 | 0.03 | 0.08 | 18.14 | 10.25 | 19.80 |
| 2586 | 913.9 | 37.665 | 0.07 | 0.16 | 0.01 | 0.07 | 24.97 | 12.73 | 28.57 |
| 2626 | 930.2 | 38.365 | 0.08 | 0.17 | -0.01 | 0.07 | 22.19 | 13.93 | 29.30 |
| 2666 | 947.7 | 37.591 | 0.04 | 0.11 | 0.00 | 0.04 | 20.55 | 13.90 | 30.31 |

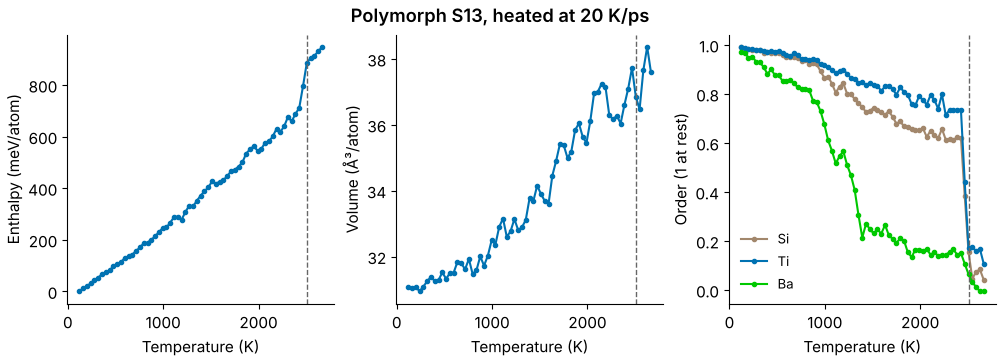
The enthalpy (from the first point), volume and each element's order as polymorph S13 is heated at 20 K/ps in the learned potential. The dashed line, at 2507 K, is where the order's mean over the atoms falls under 0.25 for good.

Heated at 20 K/ps, the crystal lost its order at about 2507 K and flowed from there. A perfect crystal with no surface superheats at this rate, so it would melt below where it flowed.

Another run, with the order's mean over the atoms, and the least move among the elements:

| T (K) | Enthalpy (meV/atom) | V (Å³/atom) | Mean order | Move |
| --- | --- | --- | --- | --- |
| 120 | 0.0 | 31.032 | 0.98 | 0.00 |
| 160 | 9.4 | 31.012 | 0.98 | 0.00 |
| 199 | 20.3 | 31.085 | 0.98 | 0.00 |
| 239 | 30.8 | 31.045 | 0.97 | 0.00 |
| 279 | 40.5 | 31.079 | 0.96 | 0.00 |
| 319 | 48.9 | 31.171 | 0.95 | 0.00 |
| 358 | 64.0 | 31.250 | 0.94 | 0.00 |
| 398 | 74.0 | 31.162 | 0.94 | 0.00 |
| 438 | 87.5 | 31.172 | 0.93 | 0.00 |
| 478 | 93.3 | 31.263 | 0.93 | 0.00 |
| 518 | 106.2 | 31.560 | 0.90 | 0.00 |
| 557 | 111.0 | 31.502 | 0.89 | 0.00 |
| 597 | 120.7 | 31.647 | 0.91 | 0.00 |
| 637 | 131.2 | 31.610 | 0.91 | 0.01 |
| 677 | 141.7 | 31.785 | 0.89 | 0.00 |
| 716 | 157.4 | 31.935 | 0.87 | 0.01 |
| 756 | 169.7 | 31.877 | 0.86 | 0.02 |
| 796 | 184.6 | 32.041 | 0.87 | 0.01 |
| 836 | 200.6 | 31.728 | 0.84 | 0.02 |
| 876 | 211.1 | 32.181 | 0.83 | 0.01 |
| 915 | 211.3 | 31.970 | 0.83 | 0.00 |
| 955 | 219.5 | 31.912 | 0.82 | 0.01 |
| 995 | 244.2 | 32.281 | 0.82 | 0.01 |
| 1035 | 249.8 | 32.367 | 0.82 | 0.00 |
| 1074 | 260.4 | 32.173 | 0.84 | 0.00 |
| 1114 | 267.9 | 32.183 | 0.82 | 0.01 |
| 1154 | 279.1 | 32.345 | 0.83 | 0.02 |
| 1194 | 301.5 | 32.856 | 0.82 | 0.02 |
| 1234 | 322.6 | 32.394 | 0.76 | 0.02 |
| 1273 | 326.4 | 32.289 | 0.77 | 0.02 |
| 1313 | 348.5 | 32.821 | 0.72 | 0.01 |
| 1353 | 362.8 | 33.088 | 0.64 | 0.03 |
| 1393 | 370.6 | 32.907 | 0.63 | 0.02 |
| 1433 | 392.5 | 32.697 | 0.59 | 0.03 |
| 1472 | 412.4 | 33.244 | 0.60 | 0.04 |
| 1512 | 414.7 | 33.405 | 0.57 | 0.06 |
| 1552 | 441.7 | 33.906 | 0.56 | 0.07 |
| 1592 | 432.6 | 34.143 | 0.56 | 0.08 |
| 1631 | 455.1 | 34.235 | 0.56 | 0.08 |
| 1671 | 448.5 | 33.833 | 0.57 | 0.03 |
| 1711 | 477.2 | 34.641 | 0.57 | 0.03 |
| 1751 | 481.8 | 35.098 | 0.55 | 0.40 |
| 1791 | 492.5 | 35.289 | 0.54 | 0.50 |
| 1830 | 509.1 | 34.640 | 0.52 | 0.10 |
| 1870 | 500.5 | 34.379 | 0.50 | 0.22 |
| 1910 | 528.4 | 34.906 | 0.53 | 0.19 |
| 1950 | 534.8 | 35.310 | 0.53 | 0.16 |
| 1989 | 568.1 | 36.054 | 0.52 | 0.13 |
| 2029 | 575.5 | 36.342 | 0.51 | 0.04 |
| 2069 | 602.3 | 35.977 | 0.52 | 0.05 |
| 2109 | 603.9 | 35.652 | 0.50 | 0.05 |
| 2149 | 612.6 | 35.358 | 0.50 | 0.06 |
| 2188 | 615.9 | 35.770 | 0.47 | 0.26 |
| 2228 | 657.1 | 35.669 | 0.48 | 0.27 |
| 2268 | 648.2 | 36.055 | 0.51 | 0.09 |
| 2308 | 665.7 | 36.463 | 0.47 | 0.07 |
| 2347 | 660.2 | 37.161 | 0.46 | 0.06 |
| 2387 | 703.1 | 36.417 | 0.37 | 0.23 |
| 2427 | 789.0 | 35.270 | 0.24 | 1.73 |
| 2467 | 849.5 | 35.766 | 0.09 | 4.88 |
| 2507 | 902.1 | 37.902 | 0.06 | 6.94 |
| 2546 | 934.4 | 37.591 | 0.06 | 9.01 |
| 2586 | 963.3 | 37.793 | 0.04 | 11.29 |
| 2626 | 937.6 | 36.825 | 0.06 | 10.70 |

Another run, with the order's mean over the atoms, and the least move among the elements:

| T (K) | Enthalpy (meV/atom) | V (Å³/atom) | Mean order | Move |
| --- | --- | --- | --- | --- |
| 120 | 0.0 | 30.961 | 0.99 | 0.00 |
| 160 | 10.0 | 31.011 | 0.98 | 0.00 |
| 199 | 19.3 | 31.080 | 0.98 | 0.00 |
| 239 | 30.8 | 31.097 | 0.97 | 0.00 |
| 279 | 41.0 | 31.181 | 0.96 | 0.00 |
| 319 | 54.2 | 31.341 | 0.95 | 0.00 |
| 358 | 62.1 | 31.280 | 0.95 | 0.00 |
| 398 | 73.6 | 31.351 | 0.94 | 0.00 |
| 438 | 83.6 | 31.512 | 0.94 | 0.00 |
| 478 | 99.4 | 31.614 | 0.92 | 0.00 |
| 518 | 105.1 | 31.538 | 0.92 | 0.00 |
| 557 | 118.3 | 31.457 | 0.92 | 0.00 |
| 597 | 132.3 | 31.470 | 0.90 | 0.00 |
| 637 | 140.0 | 31.711 | 0.89 | 0.00 |
| 677 | 154.1 | 31.685 | 0.88 | 0.00 |
| 716 | 162.2 | 31.458 | 0.90 | 0.00 |
| 756 | 168.0 | 31.953 | 0.89 | 0.00 |
| 796 | 185.6 | 31.854 | 0.88 | 0.00 |
| 836 | 193.3 | 32.109 | 0.88 | 0.00 |
| 876 | 209.0 | 31.928 | 0.85 | 0.01 |
| 915 | 219.3 | 32.331 | 0.85 | 0.01 |
| 955 | 229.4 | 32.634 | 0.83 | 0.01 |
| 995 | 239.1 | 32.283 | 0.83 | 0.01 |
| 1035 | 260.5 | 32.306 | 0.78 | 0.01 |
| 1074 | 264.6 | 32.014 | 0.78 | 0.02 |
| 1114 | 276.8 | 32.367 | 0.79 | 0.02 |
| 1154 | 293.2 | 32.749 | 0.73 | 0.02 |
| 1194 | 306.9 | 33.444 | 0.69 | 0.03 |
| 1234 | 304.5 | 33.189 | 0.71 | 0.02 |
| 1273 | 343.9 | 33.293 | 0.68 | 0.01 |
| 1313 | 347.6 | 33.583 | 0.66 | 0.01 |
| 1353 | 341.9 | 33.501 | 0.66 | 0.04 |
| 1393 | 361.9 | 33.619 | 0.66 | 0.05 |
| 1433 | 384.1 | 33.797 | 0.64 | 0.04 |
| 1472 | 389.7 | 33.973 | 0.61 | 0.04 |
| 1512 | 413.0 | 34.086 | 0.59 | 0.03 |
| 1552 | 408.9 | 33.828 | 0.59 | 0.02 |
| 1592 | 416.7 | 34.304 | 0.58 | 0.05 |
| 1631 | 433.2 | 33.860 | 0.57 | 0.09 |
| 1671 | 454.7 | 34.283 | 0.56 | 0.18 |
| 1711 | 470.7 | 35.068 | 0.57 | 0.06 |
| 1751 | 488.2 | 35.078 | 0.55 | 0.09 |
| 1791 | 496.4 | 35.699 | 0.54 | 0.24 |
| 1830 | 515.3 | 35.756 | 0.51 | 0.10 |
| 1870 | 534.4 | 35.502 | 0.50 | 0.19 |
| 1910 | 545.6 | 36.284 | 0.48 | 0.43 |
| 1950 | 572.9 | 36.813 | 0.46 | 0.17 |
| 1989 | 572.1 | 36.407 | 0.48 | 0.41 |
| 2029 | 572.4 | 36.440 | 0.52 | 0.14 |
| 2069 | 579.9 | 36.408 | 0.51 | 0.12 |
| 2109 | 623.3 | 36.469 | 0.49 | 0.03 |
| 2149 | 605.2 | 35.034 | 0.49 | 0.44 |
| 2188 | 621.4 | 36.232 | 0.48 | 0.67 |
| 2228 | 635.3 | 36.194 | 0.46 | 0.14 |
| 2268 | 672.1 | 36.668 | 0.45 | 0.08 |
| 2308 | 672.5 | 37.076 | 0.48 | 0.13 |
| 2347 | 665.2 | 37.556 | 0.48 | 0.09 |
| 2387 | 725.8 | 37.851 | 0.41 | 0.39 |
| 2427 | 714.4 | 37.563 | 0.46 | 0.35 |
| 2467 | 711.4 | 36.661 | 0.38 | 0.20 |
| 2507 | 840.6 | 37.676 | 0.23 | 1.32 |
| 2546 | 880.6 | 38.041 | 0.09 | 4.87 |
| 2586 | 916.2 | 38.141 | 0.06 | 7.90 |
| 2626 | 941.1 | 38.850 | 0.06 | 10.18 |
| 2666 | 977.7 | 39.748 | 0.05 | 11.66 |
| 2705 | 989.0 | 39.742 | 0.06 | 15.37 |

Read in the same way, the runs give:

| Run | Order lost (K) | Flows (K) |
| --- | --- | --- |
| 1 | 2507 | 2507 |
| 2 | 2427 | 2427 |
| 3 | 2507 | 2546 |

Over 3 independent heating runs the order was lost at 2480 ± 27 K. That error is the runs' scatter, and leaves out the potential's own. It is the standard error of the mean, or half the step between rows if that is larger.

## The crystal beside its own melt

A second copy of the box was melted, and cooled to 1750 K. That melt and the crystal were each followed there for 8 ps at zero pressure. The enthalpy is from the crystal at rest. Errors are from five blocks, and are doubled, since blocks so short are correlated.

|  | Enthalpy (meV/atom) | V (Å³/atom) |
| --- | --- | --- |
| Crystal | 519.5 ± 5.5 | 34.736 ± 0.262 |
| Melt | 618.8 ± 14.7 | 35.527 ± 0.316 |

So the heat of melting at that temperature is 618.8 − 519.5 = 99 ± 16 meV per atom, and the volume changes by 35.527/34.736 − 1 = 2%. A melt that is thick at that temperature may not have had time to settle, which those errors leave out.

A surface takes away the barrier to melting, so such a melt was stacked on a slab of the crystal 43.5 Å thick, cut across the c axis where that leaves the least dipole. That gave 720 atoms, 66.8 Å long, with two interfaces of 391 Å². Copies settled for 4 ps at each temperature and then ran for 40 ps at zero pressure. Melting takes up heat and freezing gives it out, so the enthalpy shows which side grows. The table has it in meV per atom, from the mean of each run's first three values.

| Time (ps) | 1400 K | 1580 K | 1750 K | 1930 K | 2110 K | 2280 K |
| --- | --- | --- | --- | --- | --- | --- |
| 1 | -1.8 | 10.7 | -7.1 | 6.6 | -13.2 | -13.5 |
| 3 | 8.1 | -11.6 | -1.0 | -13.9 | 5.9 | 6.4 |
| 5 | -6.3 | 0.8 | 8.0 | 7.4 | 7.3 | 7.1 |
| 7 | -12.2 | -9.4 | 15.9 | 7.4 | 12.5 | 30.5 |
| 9 | -9.3 | -2.4 | -3.3 | 10.2 | -10.1 | 38.4 |
| 11 | -17.5 | -4.9 | 1.0 | 4.0 | -3.8 | 48.6 |
| 13 | -7.1 | -5.8 | -7.0 | -11.7 | 9.9 | 56.3 |
| 15 | -5.7 | -4.8 | -3.9 | -10.1 | 13.0 | 20.4 |
| 17 | -3.5 | -7.1 | -0.6 | -13.4 | 5.1 | 58.5 |
| 19 | -7.2 | -7.2 | -8.5 | -5.9 | 1.2 | 58.7 |
| 21 | -7.8 | -17.5 | -9.2 | -5.6 | 15.1 | 61.8 |
| 23 | -18.4 | -7.2 | 5.3 | -14.0 | 0.4 | 76.1 |
| 25 | -15.3 | -13.1 | 6.0 | -10.1 | 3.4 | 65.9 |
| 27 | -15.3 | -19.0 | -2.1 | -8.8 | 1.6 | 58.5 |
| 29 | -9.0 | -0.6 | -4.6 | -11.2 | 7.1 | 53.5 |
| 31 | -11.3 | -14.5 | -8.4 | -19.6 | 5.9 | 63.4 |
| 33 | -10.5 | -18.6 | 6.8 | -10.0 | -9.1 | 59.8 |
| 35 | -11.7 | -12.4 | 8.1 | 3.2 | 11.4 | 64.2 |
| 37 | -17.9 | -9.6 | -9.7 | 4.7 | -0.2 | 67.2 |
| 39 | -20.9 | -11.9 | 1.9 | -17.3 | 10.2 | 76.4 |

The mean of the last three values, over the heat of melting of 99 meV per atom, is the run's rise, which is about the share of the box that melted between those times. It misses what melted sooner, so it can be small in a hot run whose slab has gone. Its error is from the scatter between successive values, taken 1.6 times since they are correlated. The table also gives the share of each element's atoms in the slab that ended within 1.5 Å of where they began, and the share of the melt's atoms within 0.7 Å of the crystal's lattice, carried on beyond its faces, at the start and at the end. A run melts if its rise is over 6% and over twice its error. If instead no element kept 30% of its places, its slab counts as gone, by melting while it settled, provided that a colder run melted. Otherwise it has only left its places, as sliding would do too. It grows if half the melt ends on the lattice, or if the enthalpy fell by 6% and the share on the lattice rose by 10 points, since a cold melt also gives out heat by relaxing.

| T (K) | Rise (%) | Si kept (%) | Ti kept (%) | Ba kept (%) | Melt on the lattice (%) | Verdict |
| --- | --- | --- | --- | --- | --- | --- |
| 1400 | -17 ± 6 | 1 | 0 | 2 | 2 to 2 | left its places |
| 1580 | -11 ± 9 | 0 | 0 | 0 | 1 to 1 | left its places |
| 1750 | 0 ± 9 | 67 | 99 | 30 | 2 to 1 | steady |
| 1930 | -3 ± 10 | 0 | 0 | 1 | 0 to 1 | left its places |
| 2110 | 7 ± 11 | 33 | 48 | 10 | 1 to 2 | steady |
| 2280 | 70 ± 14 | 0 | 1 | 0 | 1 to 1 | melts |

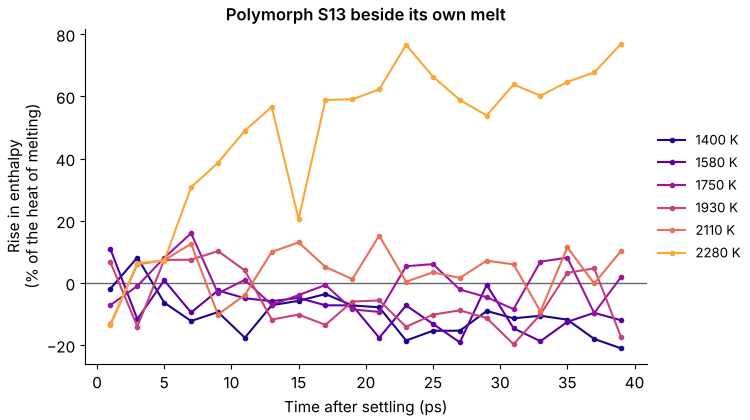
The enthalpy of a box of polymorph S13 and its melt against time, at 6 temperatures, from each run's start and as a share of the heat of melting. A rising line is melting, and a falling one is growth or a relaxing melt. A level line is a slab that neither melts nor grows, or one that has already gone.

Beside its own melt it melted from 2280 K, and at 2110 K did not clearly melt in 40 ps. It was never seen to grow, so the melting point may be well below 2280 K, and below runs in which the slab stood. A complex crystal grows far more slowly than it melts, and a slab this thin can melt a little below the bulk. This is melting to a liquid of the same composition, and a real sample may first split into other compounds, which takes longer than any of these runs.

## Runs at fixed temperatures

Independent runs began from the crystal at rest. Each settled for 10 ps and was measured for 20 ps at zero pressure, and then ran for 20 ps in its mean cell with a weak thermostat, so that the vibrations are undisturbed. The temperatures were chosen from the runs above. The enthalpy is measured from the crystal at rest, and errors are from five blocks.

| T set (K) | T found (K) | Enthalpy (meV/atom) | V (Å³/atom) | a (Å) | b (Å) | c (Å) | α (°) | β (°) | γ (°) |
| --- | --- | --- | --- | --- | --- | --- | --- | --- | --- |
| 300 | 292 | 76.6 ± 0.6 | 31.162 ± 0.061 | 7.567 ± 0.003 | 12.804 ± 0.010 | 20.077 ± 0.027 | 74.84 ± 0.45 | 84.98 ± 0.12 | 89.61 ± 0.05 |
| 675 | 677 | 180.8 ± 2.0 | 31.718 ± 0.080 | 7.567 ± 0.007 | 12.880 ± 0.025 | 20.211 ± 0.029 | 75.81 ± 0.38 | 85.50 ± 0.31 | 89.81 ± 0.11 |
| 1050 | 1058 | 299.5 ± 3.3 | 33.503 ± 0.303 | 7.505 ± 0.022 | 12.961 ± 0.027 | 21.442 ± 0.225 | 75.98 ± 0.66 | 83.87 ± 0.19 | 90.04 ± 0.12 |
| 1400 | 1366 | 393.5 ± 1.5 | 34.312 ± 0.060 | 7.528 ± 0.022 | 12.999 ± 0.020 | 21.703 ± 0.064 | 75.89 ± 0.42 | 89.72 ± 0.50 | 89.98 ± 0.22 |
| 1775 | 1772 | 528.6 ± 10.3 | 35.460 ± 0.390 | 7.540 ± 0.017 | 13.092 ± 0.038 | 21.897 ± 0.292 | 82.73 ± 0.61 | 83.22 ± 0.26 | 90.03 ± 0.18 |

A run that is still changing shows a drift. These are successive tenths of each measured stretch, as the enthalpy in meV per atom and V in Å³ per atom.

| Tenth | 300 K | 675 K | 1050 K | 1400 K | 1775 K |
| --- | --- | --- | --- | --- | --- |
| 1 | 78.5, 31.022 | 180.3, 31.683 | 291.3, 32.807 | 400.2, 34.262 | 516.5, 34.192 |
| 2 | 77.4, 31.062 | 176.7, 31.526 | 293.2, 32.899 | 391.2, 34.324 | 502.3, 34.281 |
| 3 | 75.8, 30.958 | 187.4, 32.005 | 299.5, 32.989 | 399.0, 34.425 | 515.9, 35.036 |
| 4 | 74.9, 31.086 | 185.0, 31.892 | 301.3, 33.036 | 382.7, 34.298 | 521.1, 35.434 |
| 5 | 74.9, 31.159 | 183.6, 31.899 | 288.4, 33.326 | 389.3, 34.088 | 493.8, 35.052 |
| 6 | 76.2, 31.254 | 184.4, 31.842 | 295.7, 33.416 | 391.0, 34.941 | 522.3, 35.449 |
| 7 | 72.7, 31.190 | 172.4, 31.517 | 303.0, 33.378 | 389.8, 34.235 | 540.8, 35.773 |
| 8 | 79.2, 31.166 | 177.8, 31.608 | 304.3, 34.070 | 396.4, 34.115 | 563.4, 36.404 |
| 9 | 79.4, 31.358 | 176.5, 31.675 | 309.9, 34.905 | 402.8, 34.098 | 547.3, 36.366 |
| 10 | 76.6, 31.362 | 183.8, 31.529 | 308.9, 34.205 | 393.0, 34.329 | 562.3, 36.612 |

In polymorph S13 the volume had not settled at fixed temperature: over the 20 ps in which it was averaged, it drifted by +6.0% at 1050 K and +7.6% at 1775 K. So those runs' volumes and enthalpies aren't equilibrium values, which the ± doesn't cover. The crystal's shorter run for comparison with its melt may be unsettled too, which the ± of the changes in enthalpy and volume on melting don't cover.

Straight lines were put through the runs at 300 and 675 K. They take the two coldest runs, and further ones for as long as the framework stands, no element diffuses and the relaxed frame stays within 3 meV per atom of the coldest's (below). A line's slope is Σ (T − T̄) y / Σ (T − T̄)², where T is the temperature found and Σ (T − T̄)² = 74112 K². With y = ln V, the volume's expansion is 3.403/74112 = 46 ± 8 × 10⁻⁶/K. The same for a, b and c gives 0 ± 3, 15 ± 5 and 17 ± 5 × 10⁻⁶/K. With y the enthalpy in meV, the heat capacity is 20065/74112 = 0.2707 meV/K per atom, or 3.14 ± 0.06 k. The errors are from the blocks' errors, or from the points' scatter about the line where that is larger. These are means over that range with classical nuclei, and a classical harmonic crystal has exactly 3 k.

## Whether it survives

The last frame of each run was relaxed at 0 K, cell and all. A crystal that only vibrated returns to its starting energy, one that gathered defects ends above it, and an end below it is a lower structure or distortion that this box can hold. The framework counts as standing if the order's mean over the atoms is over 0.2 and some element's is over 0.3.

| T (K) | Si order | Ti order | Ba order | Mean order | Relaxed energy (meV/atom) | Relaxed V (Å³/atom) | Atoms off their sites |
| --- | --- | --- | --- | --- | --- | --- | --- |
| 300 | 0.98 | 0.98 | 0.94 | 0.96 | 0.0 | 30.925 | 0 |
| 675 | 0.94 | 0.95 | 0.82 | 0.89 | 0.0 | 30.926 | 0 |
| 1050 | 0.75 | 0.88 | 0.30 | 0.61 | 12.2 | 32.012 | 19 Si, 59 Ba |
| 1400 | 0.75 | 0.88 | 0.27 | 0.60 | 12.4 | 31.766 | 21 Si, 63 Ba |
| 1775 | 0.67 | 0.79 | 0.17 | 0.50 | 14.2 | 31.657 | 22 Si, 64 Ba |

The framework stood for 50 ps at 300, 675, 1050, 1400 and 1775 K. Relaxed at 0 K, the last frame from 300 and 675 K returned to the starting structure. That from 1775 K ended 14.2 meV per atom above the starting structure, with 86 atoms more than 0.7 Å from any starting site of their element, and 1050 and 1400 K gave a higher state too. Si diffused through the standing framework at 1050, 1400 and 1775 K, with D = 1.7 × 10⁻⁵ cm²/s at 1775 K. Ba diffused through the standing framework at 1050, 1400 and 1775 K, with D = 5.0 × 10⁻⁵ cm²/s at 1775 K.



## Thermal motion

The atoms' paths were followed over the last 40 ps of each run.

The mean squared displacement of Si, in Å²:

| Time (ps) | 300 K | 675 K | 1050 K | 1400 K | 1775 K |
| --- | --- | --- | --- | --- | --- |
| 0.05 | 0.040 | 0.093 | 0.149 | 0.198 | 0.277 |
| 0.10 | 0.055 | 0.131 | 0.229 | 0.311 | 0.478 |
| 0.15 | 0.064 | 0.152 | 0.271 | 0.372 | 0.600 |
| 0.26 | 0.067 | 0.160 | 0.307 | 0.437 | 0.743 |
| 0.46 | 0.083 | 0.193 | 0.393 | 0.590 | 1.067 |
| 0.77 | 0.088 | 0.209 | 0.481 | 0.775 | 1.480 |
| 1.33 | 0.082 | 0.210 | 0.609 | 1.054 | 2.181 |
| 2.29 | 0.079 | 0.204 | 0.787 | 1.460 | 3.175 |
| 3.98 | 0.083 | 0.205 | 1.095 | 2.194 | 4.943 |
| 6.02 | 0.085 | 0.198 | 1.516 | 3.212 | 6.900 |
| 8.01 | 0.082 | 0.209 | 1.925 | 4.034 | 8.874 |
| 10.00 | 0.081 | 0.213 | 2.304 | 4.764 | 11.164 |
| 11.98 | 0.086 | 0.204 | 2.620 | 5.383 | 13.140 |
| 13.97 | 0.081 | 0.204 | 3.035 | 5.979 | 15.318 |
| 16.01 | 0.085 | 0.217 | 3.535 | 6.721 | 17.268 |

The mean squared displacement of Ti, in Å²:

| Time (ps) | 300 K | 675 K | 1050 K | 1400 K | 1775 K |
| --- | --- | --- | --- | --- | --- |
| 0.05 | 0.029 | 0.065 | 0.102 | 0.136 | 0.183 |
| 0.10 | 0.048 | 0.112 | 0.182 | 0.252 | 0.361 |
| 0.15 | 0.042 | 0.098 | 0.167 | 0.238 | 0.366 |
| 0.26 | 0.041 | 0.095 | 0.166 | 0.227 | 0.353 |
| 0.46 | 0.044 | 0.101 | 0.183 | 0.254 | 0.386 |
| 0.77 | 0.045 | 0.099 | 0.186 | 0.261 | 0.399 |
| 1.33 | 0.044 | 0.100 | 0.187 | 0.271 | 0.426 |
| 2.29 | 0.043 | 0.096 | 0.191 | 0.271 | 0.421 |
| 3.98 | 0.045 | 0.099 | 0.198 | 0.286 | 0.419 |
| 6.02 | 0.046 | 0.096 | 0.201 | 0.285 | 0.416 |
| 8.01 | 0.044 | 0.098 | 0.213 | 0.300 | 0.424 |
| 10.00 | 0.043 | 0.099 | 0.224 | 0.310 | 0.429 |
| 11.98 | 0.046 | 0.094 | 0.221 | 0.312 | 0.409 |
| 13.97 | 0.046 | 0.099 | 0.216 | 0.314 | 0.465 |
| 16.01 | 0.046 | 0.099 | 0.221 | 0.329 | 0.421 |

The mean squared displacement of Ba, in Å²:

| Time (ps) | 300 K | 675 K | 1050 K | 1400 K | 1775 K |
| --- | --- | --- | --- | --- | --- |
| 0.05 | 0.014 | 0.031 | 0.051 | 0.065 | 0.089 |
| 0.10 | 0.049 | 0.110 | 0.184 | 0.235 | 0.320 |
| 0.15 | 0.094 | 0.211 | 0.359 | 0.462 | 0.635 |
| 0.26 | 0.163 | 0.378 | 0.687 | 0.902 | 1.278 |
| 0.46 | 0.182 | 0.438 | 0.982 | 1.363 | 2.119 |
| 0.77 | 0.187 | 0.427 | 1.248 | 1.849 | 3.143 |
| 1.33 | 0.187 | 0.432 | 1.662 | 2.688 | 4.983 |
| 2.29 | 0.167 | 0.404 | 2.231 | 4.013 | 8.024 |
| 3.98 | 0.177 | 0.429 | 3.127 | 6.256 | 13.080 |
| 6.02 | 0.183 | 0.398 | 4.287 | 9.033 | 19.071 |
| 8.01 | 0.182 | 0.423 | 5.344 | 11.754 | 25.285 |
| 10.00 | 0.177 | 0.432 | 6.285 | 14.198 | 30.906 |
| 11.98 | 0.171 | 0.418 | 7.206 | 16.646 | 36.860 |
| 13.97 | 0.158 | 0.422 | 8.201 | 18.964 | 43.226 |
| 16.01 | 0.177 | 0.444 | 9.450 | 21.335 | 48.814 |

Further known sources of error: the dynamics' short sampling or drift.
